# Band edges against the vacuum: Cs15Na3Nb2V2AsPO24, polymorph F2

The nominal charges in Cs15Na3Nb2V2AsPO24 are Cs +1, Na +1, Nb +5, V +5, As +5, P +5 and O -2.

## Set-up

The slabs are cut from F2-5, the ordering of polymorph F2 that stands for the most weight at 300 K, 44%. The slabs are those of the surface energies, with the same indices.

A crystal's levels have no zero of their own, so a slab ties them to the vacuum. A thin slab's own levels are moved by its faces and by confinement, so the crystal's edges are carried into it instead, by the potential at the cores of the atoms in its middle. The ionisation energy runs from the valence top to the vacuum, and the electron affinity from the conduction bottom. Both depend on the face, through its dipole.

## The crystal

In r²SCAN+rVV10 on a 3×3×2 mesh, VASP printed the potential at each atom's core, and the levels at the k-points of the two edges:

```
 average (electrostatic) potential at core
       1-119.6370       2-119.7924       3-119.9227       4-119.6425       5-119.7547
       6-119.9000       7-119.7981       8-119.9054       9-119.7227      10-119.7920
      11-119.9135      12-119.6659      13-119.7497      14-119.9582      15-119.8882
      16-119.7467      17-119.9148      18-119.8896      19-119.8817      20-119.9194
      21-119.7336      22-120.0033      23-119.9207      24-119.6900      25 -49.4700
      26 -49.2769      27 -49.4777      28-135.0772      29-103.6539      30-103.6749
      31 -39.0730      32-111.1371      33-111.0543      34 -74.7629      35 -74.3438
      36 -74.2043      37 -74.7536      38 -74.2595      39 -74.8796      40 -74.9073
      41 -74.8457      42 -74.3642      43 -74.1263      44 -74.6937      45 -74.9501
      46 -74.8557      47 -74.7539      48 -74.9339

 k-point     1 :       0.0000    0.0000    0.0000
  band No.  band energies     occupation 
    184       1.9058      2.00000
    185       1.9885      2.00000
    186       2.0628      2.00000
    187       6.2041      0.00000
    188       6.2556      0.00000
    189       6.3384      0.00000

 k-point     6 :       0.0000    0.0000    0.5000
  band No.  band energies     occupation 
    184       1.9070      2.00000
    185       1.9882      2.00000
    186       2.0620      2.00000
    187       6.2002      0.00000
    188       6.2686      0.00000
    189       6.3383      0.00000
```

The highest filled level is 2.063 eV and the lowest empty one 6.200, on the crystal's own zero. The band structure of this state, which has more k-points and is given with its DFT results, found its top 0.000 eV above the mesh's, so at 2.063 eV, and a gap of 4.138.

## The (1 0 −1) face

The slab has 96 atoms in 2 repeats of the crystal, and as cut is 12.3 Å thick. No thicker one was run in DFT.

This is VASP's electrostatic energy of an electron, averaged over planes, on the slab's own zero. Each pair is a height above the slab's middle in Å and the energy in eV.

```
−13.83 2.871; −13.33 2.871; −12.83 2.872; −12.33 2.872; −11.83 2.872; −11.33 2.873; −10.83 2.874; −10.33 2.875; −9.83 2.877; −9.33 2.879; −8.83 2.881; −8.33 2.883; −7.83 2.880; −7.33 2.854; −6.83 2.708; −6.33 1.911; −5.83 −1.672; −5.33 −6.663; −4.83 −9.993; −4.33 −7.280; −3.83 −3.118; −3.33 −1.264; −2.83 −0.238; −2.33 −3.810; −1.83 −9.196; −1.33 −8.604; −0.83 −1.867; −0.33 0.309; 0.17 0.293; 0.67 −3.163; 1.17 −7.943; 1.67 −8.763; 2.17 −4.810; 2.67 −1.573; 3.17 −0.081; 3.67 −1.432; 4.17 −6.014; 4.67 −9.536; 5.17 −6.174; 5.67 −1.327; 6.17 2.238; 6.67 3.296; 7.17 3.484; 7.67 3.521; 8.17 3.528; 8.67 3.529; 9.17 3.529; 9.67 3.528; 10.17 3.527; 10.67 3.526; 11.17 3.526; 11.67 3.526; 12.17 3.525; 12.67 3.525; 13.17 3.525; 13.67 3.525
```

The vacuum level, read 1.5 Å from the cell's edge, is 2.872 eV below the slab and 3.525 above it. It changes by 0.000 eV over the next 0.7 Å inward.

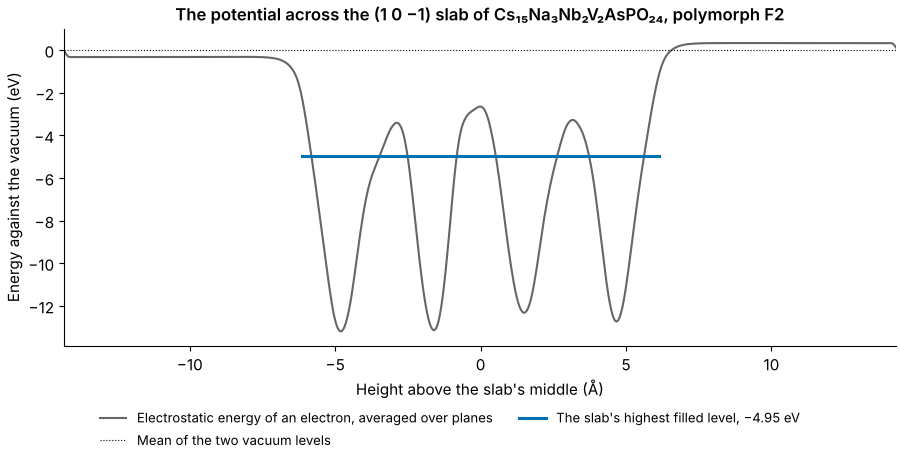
The potential across the (1 0 −1) slab in r²SCAN+rVV10, with the slab's own highest filled level. The step at the cell's edge is the dipole correction.

VASP printed the potential at each atom's core, and the levels at the k-points of the slab's highest filled one and its lowest empty one:

```
 average (electrostatic) potential at core
       1-123.3251       2-123.8207       3-123.3561       4-123.6646       5-123.5934
       6-123.8296       7-123.6217       8-123.9051       9-123.5960      10-123.7584
      11-123.8009      12-123.9676      13-124.1814      14-123.9926      15-123.8699
      16-123.8366      17-124.0251      18-124.1332      19-123.8445      20-123.7438
      21-124.1762      22-124.0875      23-123.9737      24-123.6774      25-123.6372
      26-123.8520      27-123.6910      28-123.5987      29-123.5290      30-123.8750
      31-123.6658      32-123.8780      33-123.6786      34-123.5150      35-123.5796
      36-123.8639      37-123.4425      38-123.5683      39-123.3472      40-123.3433
      41-123.6818      42-123.3927      43-123.5170      44-123.0899      45-123.3933
      46-123.3357      47-123.3368      48-123.0569      49 -54.0671      50 -53.5188
      51 -53.2763      52 -53.3516      53 -53.8624      54 -53.4913      55-139.1255
      56-138.9813      57-107.6264      58-107.9575      59-107.6361      60-107.1544
      61 -43.0948      62 -42.6794      63-114.8270      64-115.1542      65-115.0454
      66-114.5619      67 -78.9690      68 -79.5039      69 -79.2048      70 -79.2892
      71 -78.8258      72 -78.9867      73 -79.7134      74 -79.0620      75 -78.6753
      76 -78.7204      77 -78.9163      78 -78.8773      79 -78.7969      80 -78.2546
      81 -78.5269      82 -78.3297      83 -78.6763      84 -78.1380      85 -78.5710
      86 -78.2002      87 -78.0457      88 -78.6400      89 -78.2618      90 -79.0311
      91 -78.7088      92 -79.1035      93 -79.2303      94 -78.9916      95 -78.3135
      96 -78.8595

 k-point     1 :       0.0000    0.0000    0.0000
  band No.  band energies     occupation 
    370      -1.8254      2.00000
    371      -1.8217      2.00000
    372      -1.7506      2.00000
    373       1.8566      0.00000
    374       2.0097      0.00000
    375       2.0431      0.00000
```

The potential at each atom's core, in eV, is compared with that at the same site of the crystal. The atoms marked as inner give the shift between the two zeros, and the others show how far the face's influence reaches.

| Atom | Height (Å) | In the slab | In the crystal | Shift | Inner |
| --- | --- | --- | --- | --- | --- |
| O 1 | −5.83 | −123.325 | −119.755 | −3.570 |  |
| O 2 | −5.71 | −123.821 | −119.900 | −3.921 |  |
| O 3 | −5.67 | −123.356 | −119.798 | −3.558 |  |
| O 4 | −5.24 | −123.665 | −119.723 | −3.942 |  |
| O 5 | −5.12 | −123.593 | −119.642 | −3.951 |  |
| Cs 67 | −5.08 | −78.969 | −74.754 | −4.215 |  |
| Cs 68 | −5.03 | −79.504 | −74.856 | −4.648 |  |
| Cs 69 | −4.99 | −79.205 | −74.344 | −4.861 |  |
| O 6 | −4.92 | −123.830 | −119.923 | −3.907 |  |
| Nb 63 | −4.81 | −114.827 | −111.137 | −3.690 |  |
| Cs 71 | −4.80 | −78.826 | −74.260 | −4.566 |  |
| Cs 70 | −4.79 | −79.289 | −74.694 | −4.595 |  |
| Cs 72 | −4.77 | −78.987 | −74.204 | −4.782 |  |
| Cs 74 | −4.57 | −79.062 | −74.364 | −4.698 |  |
| Na 49 | −4.54 | −54.067 | −49.470 | −4.597 |  |
| V 57 | −4.46 | −107.626 | −103.675 | −3.952 |  |
| P 55 | −4.36 | −139.125 | −135.077 | −4.048 |  |
| Cs 73 | −4.31 | −79.713 | −74.934 | −4.779 |  |
| O 8 | −3.74 | −123.905 | −119.921 | −3.984 |  |
| O 9 | −3.73 | −123.596 | −119.792 | −3.804 |  |
| O 7 | −3.68 | −123.622 | −119.792 | −3.830 |  |
| O 10 | −3.47 | −123.758 | −119.637 | −4.121 |  |
| O 11 | −3.43 | −123.801 | −119.666 | −4.135 |  |
| O 12 | −3.30 | −123.968 | −119.919 | −4.048 |  |
| O 13 | −3.16 | −124.181 | −119.890 | −4.292 |  |
| O 14 | −3.05 | −123.993 | −119.915 | −4.078 |  |
| O 15 | −2.93 | −123.870 | −119.747 | −4.123 |  |
| O 16 | −2.54 | −123.837 | −119.750 | −4.087 |  |
| O 17 | −2.07 | −124.025 | −120.003 | −4.022 | yes |
| Cs 75 | −1.89 | −78.675 | −74.763 | −3.912 | yes |
| O 18 | −1.82 | −124.133 | −119.905 | −4.228 | yes |
| Na 50 | −1.78 | −53.519 | −49.478 | −4.041 | yes |
| Cs 76 | −1.75 | −78.720 | −74.754 | −3.967 | yes |
| Cs 77 | −1.72 | −78.916 | −74.907 | −4.009 | yes |
| As 61 | −1.71 | −43.095 | −39.073 | −4.022 | yes |
| Cs 78 | −1.70 | −78.877 | −74.846 | −4.032 | yes |
| Nb 64 | −1.68 | −115.154 | −111.054 | −4.100 | yes |
| V 58 | −1.64 | −107.957 | −103.654 | −4.304 | yes |
| Cs 79 | −1.57 | −78.797 | −74.950 | −3.847 | yes |
| Cs 80 | −1.54 | −78.255 | −74.126 | −4.128 | yes |
| Na 51 | −1.51 | −53.276 | −49.277 | −3.999 | yes |
| O 19 | −1.47 | −123.844 | −119.882 | −3.963 | yes |
| Cs 81 | −1.31 | −78.527 | −74.880 | −3.647 | yes |
| O 20 | −1.27 | −123.744 | −119.734 | −4.010 | yes |
| O 21 | −1.27 | −124.176 | −119.913 | −4.263 | yes |
| O 22 | −0.37 | −124.088 | −119.888 | −4.199 | yes |
| O 23 | −0.30 | −123.974 | −119.958 | −4.015 | yes |
| O 24 | −0.15 | −123.677 | −119.690 | −3.987 | yes |
| O 25 | 0.15 | −123.637 | −119.755 | −3.883 | yes |
| O 26 | 0.49 | −123.852 | −119.900 | −3.952 | yes |
| O 27 | 0.51 | −123.691 | −119.798 | −3.893 | yes |
| O 28 | 0.79 | −123.599 | −119.723 | −3.876 | yes |
| O 29 | 1.05 | −123.529 | −119.642 | −3.886 | yes |
| O 30 | 1.09 | −123.875 | −119.923 | −3.952 | yes |
| Cs 82 | 1.16 | −78.330 | −74.754 | −3.576 | yes |
| Cs 83 | 1.19 | −78.676 | −74.856 | −3.821 | yes |
| Cs 84 | 1.36 | −78.138 | −74.344 | −3.794 | yes |
| Nb 65 | 1.39 | −115.045 | −111.137 | −3.908 | yes |
| Cs 85 | 1.48 | −78.571 | −74.694 | −3.877 | yes |
| Cs 86 | 1.56 | −78.200 | −74.260 | −3.941 | yes |
| Na 52 | 1.60 | −53.352 | −49.470 | −3.882 | yes |
| Cs 87 | 1.62 | −78.046 | −74.204 | −3.841 | yes |
| V 59 | 1.74 | −107.636 | −103.675 | −3.961 | yes |
| P 56 | 1.80 | −138.981 | −135.077 | −3.904 | yes |
| Cs 88 | 1.81 | −78.640 | −74.934 | −3.706 | yes |
| Cs 89 | 1.84 | −78.262 | −74.364 | −3.898 | yes |
| O 31 | 2.37 | −123.666 | −119.792 | −3.874 |  |
| O 32 | 2.44 | −123.878 | −119.921 | −3.957 |  |
| O 33 | 2.62 | −123.679 | −119.792 | −3.886 |  |
| O 34 | 2.70 | −123.515 | −119.637 | −3.878 |  |
| O 35 | 2.71 | −123.580 | −119.666 | −3.914 |  |
| O 36 | 2.98 | −123.864 | −119.919 | −3.945 |  |
| O 37 | 3.10 | −123.442 | −119.890 | −3.553 |  |
| O 38 | 3.25 | −123.568 | −119.915 | −3.653 |  |
| O 39 | 3.44 | −123.347 | −119.747 | −3.600 |  |
| O 40 | 3.52 | −123.343 | −119.750 | −3.594 |  |
| O 41 | 3.74 | −123.682 | −120.003 | −3.678 |  |
| Na 53 | 4.29 | −53.862 | −49.478 | −4.385 |  |
| O 42 | 4.45 | −123.393 | −119.905 | −3.487 |  |
| As 62 | 4.46 | −42.679 | −39.073 | −3.606 |  |
| Cs 93 | 4.47 | −79.230 | −74.846 | −4.385 |  |
| Cs 90 | 4.49 | −79.031 | −74.763 | −4.268 |  |
| Nb 66 | 4.57 | −114.562 | −111.054 | −3.508 |  |
| V 60 | 4.58 | −107.154 | −103.654 | −3.501 |  |
| Cs 91 | 4.62 | −78.709 | −74.754 | −3.955 |  |
| Na 54 | 4.65 | −53.491 | −49.277 | −4.214 |  |
| Cs 92 | 4.67 | −79.103 | −74.907 | −4.196 |  |
| Cs 94 | 4.71 | −78.992 | −74.950 | −4.041 |  |
| O 45 | 4.76 | −123.393 | −119.913 | −3.480 |  |
| Cs 95 | 4.80 | −78.314 | −74.126 | −4.187 |  |
| Cs 96 | 4.93 | −78.859 | −74.880 | −3.980 |  |
| O 43 | 5.05 | −123.517 | −119.882 | −3.635 |  |
| O 44 | 5.34 | −123.090 | −119.734 | −3.356 |  |
| O 47 | 5.56 | −123.337 | −119.958 | −3.379 |  |
| O 48 | 5.67 | −123.057 | −119.690 | −3.367 |  |
| O 46 | 5.82 | −123.336 | −119.888 | −3.448 |  |

The 38 inner atoms' mean shift is −3.954 eV, with a scatter of 0.126 about a slope that, if it went on, would drop 0.34 eV from the middle to a side.

No band edges are taken from this face, since its two sides differ, and its middle holds a field of about 0.06 V/Å, in a slab 12 Å thick. Its own highest filled level lies 4.62 and 5.28 eV under the vacuum below and above.

## The (001) face

The slab has 48 atoms in 1 repeat of the crystal, and as cut is 13.5 Å thick. No thicker one was run in DFT.

This is VASP's electrostatic energy of an electron, averaged over planes, on the slab's own zero. Each pair is a height above the slab's middle in Å and the energy in eV.

```
−14.43 2.852; −13.93 2.852; −13.43 2.853; −12.93 2.853; −12.43 2.854; −11.93 2.854; −11.43 2.855; −10.93 2.855; −10.43 2.856; −9.93 2.857; −9.43 2.856; −8.93 2.852; −8.43 2.826; −7.93 2.674; −7.43 1.875; −6.93 0.118; −6.43 −1.543; −5.93 −2.023; −5.43 −1.061; −4.93 −3.552; −4.43 −7.462; −3.93 −3.988; −3.43 −0.519; −2.93 −1.852; −2.43 −1.715; −1.93 −1.668; −1.43 −2.052; −0.93 −1.331; −0.43 −5.948; 0.07 −6.987; 0.57 −0.825; 1.07 −0.211; 1.57 −3.648; 2.07 −4.656; 2.57 −3.858; 3.07 −0.340; 3.57 0.337; 4.07 −4.438; 4.57 −9.975; 5.07 −4.784; 5.57 −1.029; 6.07 −2.790; 6.57 −1.871; 7.07 0.445; 7.57 1.991; 8.07 2.346; 8.57 2.409; 9.07 2.419; 9.57 2.420; 10.07 2.419; 10.57 2.418; 11.07 2.417; 11.57 2.416; 12.07 2.415; 12.57 2.414; 13.07 2.414; 13.57 2.413; 14.07 2.413; 14.57 2.412
```

The vacuum level, read 1.5 Å from the cell's edge, is 2.853 eV below the slab and 2.413 above it. It changes by 0.001 eV over the next 0.7 Å inward.

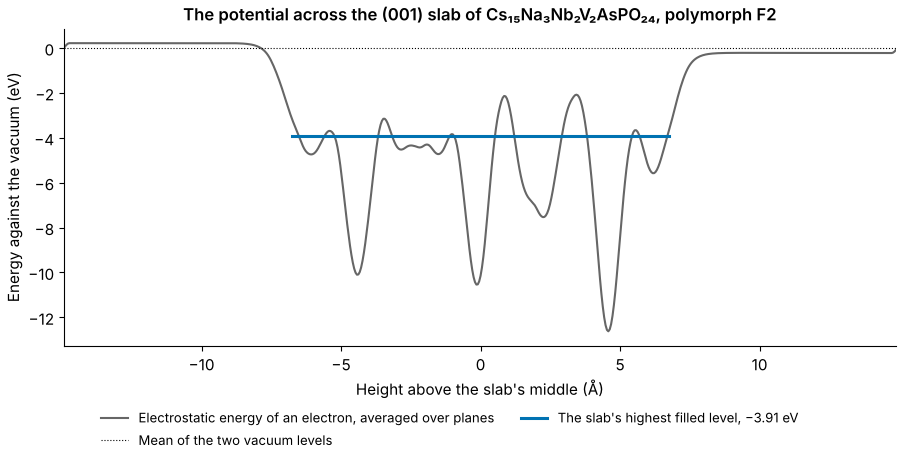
The potential across the (001) slab in r²SCAN+rVV10, with the slab's own highest filled level. The step at the cell's edge is the dipole correction.

VASP printed the potential at each atom's core, and the levels at the k-points of the slab's highest filled one and its lowest empty one:

```
 average (electrostatic) potential at core
       1-122.5639       2-122.7744       3-122.8633       4-123.0459       5-122.7881
       6-122.5818       7-122.6987       8-122.9810       9-122.9522      10-122.9223
      11-122.9209      12-122.9329      13-122.9667      14-122.9420      15-122.9890
      16-122.9836      17-123.0579      18-122.8601      19-123.0140      20-122.7920
      21-123.2168      22-123.0025      23-123.0990      24-122.7942      25 -52.5850
      26 -52.4993      27 -52.9320      28-138.4927      29-106.7000      30-106.7147
      31 -42.0629      32-114.0165      33-114.2305      34 -78.4197      35 -78.8240
      36 -78.0563      37 -77.9149      38 -77.4286      39 -77.2035      40 -77.8322
      41 -77.8040      42 -78.2143      43 -77.7086      44 -77.2749      45 -78.3366
      46 -78.2659      47 -78.7915      48 -78.7926

 k-point     2 :       0.5000    0.0000    0.0000
  band No.  band energies     occupation 
    184      -1.3361      2.00000
    185      -1.3270      2.00000
    186      -1.2743      2.00000
    187       2.4040      0.00000
    188       2.7587      0.00000
    189       2.8430      0.00000

 k-point     1 :       0.0000    0.0000    0.0000
  band No.  band energies     occupation 
    184      -1.3432      2.00000
    185      -1.2932      2.00000
    186      -1.2840      2.00000
    187       2.0829      0.00000
    188       2.4576      0.00000
    189       2.8873      0.00000
```

The potential at each atom's core, in eV, is compared with that at the same site of the crystal. The atoms marked as inner give the shift between the two zeros, and the others show how far the face's influence reaches.

| Atom | Height (Å) | In the slab | In the crystal | Shift | Inner |
| --- | --- | --- | --- | --- | --- |
| Cs 34 | −6.65 | −78.420 | −74.754 | −3.666 |  |
| Cs 35 | −6.15 | −78.824 | −74.763 | −4.061 |  |
| O 1 | −6.05 | −122.564 | −119.792 | −2.772 |  |
| O 2 | −5.60 | −122.774 | −119.958 | −2.816 |  |
| Cs 36 | −4.84 | −78.056 | −74.754 | −3.302 |  |
| O 3 | −4.66 | −122.863 | −119.882 | −2.982 |  |
| O 4 | −4.54 | −123.046 | −119.915 | −3.131 |  |
| As 31 | −4.44 | −42.063 | −39.073 | −2.990 |  |
| Nb 32 | −4.39 | −114.016 | −111.137 | −2.879 |  |
| O 5 | −4.30 | −122.788 | −119.792 | −2.996 |  |
| O 6 | −4.12 | −122.582 | −119.798 | −2.784 |  |
| Cs 37 | −3.97 | −77.915 | −74.907 | −3.008 |  |
| O 7 | −3.12 | −122.699 | −119.755 | −2.944 |  |
| O 8 | −2.91 | −122.981 | −120.003 | −2.978 |  |
| Na 25 | −2.83 | −52.585 | −49.277 | −3.308 |  |
| Cs 38 | −2.37 | −77.429 | −74.260 | −3.169 | yes |
| Cs 39 | −1.96 | −77.204 | −74.344 | −2.860 | yes |
| Na 26 | −1.84 | −52.499 | −49.478 | −3.022 | yes |
| O 9 | −1.40 | −122.952 | −119.913 | −3.039 | yes |
| O 10 | −1.34 | −122.922 | −119.919 | −3.003 | yes |
| O 11 | −0.61 | −122.921 | −119.921 | −3.000 | yes |
| Cs 40 | −0.48 | −77.832 | −74.846 | −2.987 | yes |
| O 12 | −0.24 | −122.933 | −119.900 | −3.033 | yes |
| V 29 | −0.20 | −106.700 | −103.675 | −3.025 | yes |
| O 13 | −0.02 | −122.967 | −119.905 | −3.061 | yes |
| O 14 | −0.01 | −122.942 | −119.888 | −3.054 | yes |
| V 30 | 0.01 | −106.715 | −103.654 | −3.061 | yes |
| Cs 41 | 0.17 | −77.804 | −74.934 | −2.870 | yes |
| O 15 | 1.37 | −122.989 | −119.923 | −3.066 | yes |
| O 16 | 1.41 | −122.984 | −119.890 | −3.094 | yes |
| Cs 42 | 2.08 | −78.214 | −74.950 | −3.264 | yes |
| Cs 43 | 2.11 | −77.709 | −74.204 | −3.504 | yes |
| Cs 44 | 2.12 | −77.275 | −74.126 | −3.149 | yes |
| Na 27 | 2.40 | −52.932 | −49.470 | −3.462 |  |
| O 17 | 2.55 | −123.058 | −119.666 | −3.392 |  |
| O 18 | 3.18 | −122.860 | −119.690 | −3.170 |  |
| P 28 | 4.09 | −138.493 | −135.077 | −3.416 |  |
| O 19 | 4.43 | −123.014 | −119.747 | −3.267 |  |
| O 21 | 4.46 | −123.217 | −119.637 | −3.580 |  |
| Cs 45 | 4.52 | −78.337 | −74.856 | −3.481 |  |
| Nb 33 | 4.63 | −114.231 | −111.054 | −3.176 |  |
| O 23 | 4.65 | −123.099 | −119.723 | −3.376 |  |
| O 22 | 4.66 | −123.002 | −119.642 | −3.360 |  |
| Cs 46 | 4.82 | −78.266 | −74.880 | −3.386 |  |
| O 20 | 4.87 | −122.792 | −119.734 | −3.058 |  |
| O 24 | 6.09 | −122.794 | −119.750 | −3.044 |  |
| Cs 47 | 6.19 | −78.791 | −74.364 | −4.427 |  |
| Cs 48 | 6.47 | −78.793 | −74.694 | −4.099 |  |

The 18 inner atoms' mean shift is −3.070 eV, with a scatter of 0.115 about a slope that, if it went on, would drop 0.39 eV from the middle to a side.

No band edges are taken from this face, since its two sides differ, and its middle holds a field of about 0.06 V/Å, in a slab 13 Å thick. Its own highest filled level lies 4.13 and 3.69 eV under the vacuum below and above.

## Limits

The faces are clean and in vacuum. Water, adsorbates or another termination add dipoles, which would move these levels. Spin–orbit coupling is left out, and would move an edge that lies on a heavy element. (1 0 −1) gives no band edges, since its two sides differ, and its middle holds a field of about 0.06 V/Å, in a slab 12 Å thick. (001) gives no band edges, since its two sides differ, and its middle holds a field of about 0.06 V/Å, in a slab 13 Å thick.
